# Growing a film: the amorphous limit and substrates: ZnCr2CuI2Br8, polymorph F2

The nominal charges in ZnCr2CuI2Br8 are Zn +2, Cr +3, Cu +2, I -1 and Br -1.

Five copies of S1, of 112 atoms each, were melted in the learned potential at 2000 K, which is superheated and no melting point, and held there for 8 ps. Each liquid was relaxed as it stood, and also cooled from 1500 to 400 K at 34.4 K/ps and then relaxed.

To melt it, the crystal was expanded and heated in steps. The slowest element's mean square displacement in each step, as the median of the five, and then in each held liquid over its second half:
```
1200 K  0.78 Å²
1600 K  2.87 Å²
2000 K  7.28 Å²
in the liquids: 12.7 15.6 16.9 14.3 14.9 Å²
```

Energies in meV/atom at 0 K. Strongest Bragg peak (S1 has 0.90; above 0.5 not counted as a glass). Share of the nominal anions bonded to another one.
```
melt  quench   E - E(S1)  V/V(S1)  Bragg peak  paired anions
   1  at once     +174.6     1.17        0.15           0.29
   2  at once     +150.7     1.18        0.21           0.25
   3  at once     +158.6     1.25        0.15           0.24
   4  at once     +135.4     1.15        0.27           0.29
   5  at once     +132.7     1.18        0.16           0.21
   1  cooled       +93.9     1.19        0.29           0.26
   2  cooled      +106.4     1.22        0.20           0.23
   3  cooled      +107.1     1.24        0.26           0.20
   4  cooled      +127.8     1.24        0.16           0.28
   5  cooled       +87.1     1.21        0.23           0.24
at once: 5 glasses, lowest +132.7, mean +150.4, standard deviation 17.3
cooled: 5 glasses, lowest +87.1, mean +104.5, standard deviation 15.6
```

The samples are small and were cooled in picoseconds, so a real amorphous film would lie lower, and the limit is an upper bound. The standard deviation is between melts, and leaves out the error of the potential. Only lattices were compared, with nothing calculated of the interface or of reactions at it. Matches in large cells often arise by chance.

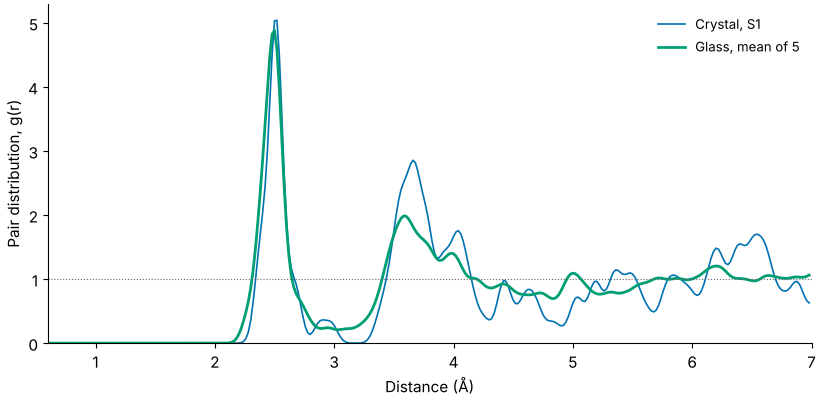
The pair distribution of all atoms in S1 and in the cooled glasses, broadened by 0.05 Å.

Each close polymorph's matches follow. Planes are indexed in the conventional cell on the first line, and a positive strain stretches the film.

```
F2: P-1, a b c 7.591 9.976 11.661, angles 65.2 85.1 86.3, from DFT, at this ordering's positions with shared sites taken as one
substrate  face        film plane  cells, film:substrate  area (Å²)  film's strains (%)
GaP        (0 0 1)     (0 1 1)                       1:6       88.8  +1.95 -2.36
Si         (0 0 1)     (0 1 1)                       1:6       88.6  +1.86 -2.44
CaF2       (0 0 1)     (0 1 1)                       1:6       87.9  +1.46 -2.83
substrates that match: 3 of 29
```

```
F1: P1, a b c 6.566 7.362 8.898, angles 76.8 73.6 75.8, from DFT, at this ordering's positions with shared sites taken as one
substrate  face        film plane  cells, film:substrate  area (Å²)  film's strains (%)
TiO2       (1 1 0)     (0 0 1)                       2:5       95.6  +2.39 -0.34
MgO        (0 0 1)     (0 0 1)                      2:11       96.4  +2.73 +0.13
substrates that match: 2 of 29
```

```
S230: Cm, a b c 15.069 3.651 14.377, angles 90.0 93.6 90.0, from DFT
substrate  face        film plane  cells, film:substrate  area (Å²)  film's strains (%)
InP        (1 1 1)     (1 0 0)                       2:7      105.0  +1.33 -1.28
substrates that match: 1 of 29
```

```
F3: P-1, a b c 9.791 11.799 11.813, angles 107.3 112.5 98.0, from DFT, at this ordering's positions with shared sites taken as one
substrate  face        film plane  cells, film:substrate  area (Å²)  film's strains (%)
Pt         (1 1 1)     (0 1 0)                      1:16      106.9  +2.51 -2.40
substrates that match: 1 of 29
```

```
S24: P1, a b c 6.689 9.759 25.262, angles 97.0 92.8 110.0, from DFT
substrate  face        film plane  cells, film:substrate  area (Å²)  film's strains (%)
MgF2       (1 1 0)     (0 0 1)                       2:6      118.1  -0.86 -2.84
substrates that match: 1 of 29
```

```
S313: P1, a b c 7.791 14.496 15.038, angles 104.4 90.1 103.7, from DFT
substrate  face        film plane  cells, film:substrate  area (Å²)  film's strains (%)
Au         (1 1 1)     (0 0 1)                      1:15      109.3  +2.48 -2.76
CaF2       (0 0 1)     (0 1 0)                       1:8      117.2  +1.81 -1.75
Si         (0 0 1)     (0 1 0)                       1:8      118.1  +2.22 -1.36
GaP        (0 0 1)     (0 1 0)                       1:8      118.3  +2.30 -1.28
NdGaO3     (1 0 1)     (0 1 0)                       1:2      119.2  +2.56 -0.78
LaAlO3     (0 1 -1 2)  (0 1 0)                       1:4      114.4  +0.56 -2.95
substrates that match: 6 of 29
```

```
S81: P1, a b c 6.680 9.748 12.671, angles 81.1 86.6 70.1, from DFT
substrate  face        film plane  cells, film:substrate  area (Å²)  film's strains (%)
MgO        (0 0 1)     (0 1 1)                      1:11       96.4  +0.42 -0.98
Cu         (1 1 1)     (0 1 1)                      1:18       98.8  +2.56 -0.61
MgF2       (1 1 0)     (0 0 1)                       2:6      118.1  -0.80 -2.72
substrates that match: 3 of 29
```

```
S75: P1, a b c 6.675 7.219 8.986, angles 107.0 111.0 90.6, from DFT
substrate  face        film plane  cells, film:substrate  area (Å²)  film's strains (%)
MgO        (1 1 0)     (1 0 0)                       1:5       62.0  +1.38 -1.44
KCl        (0 0 1)     (1 -1 0)                      1:4       77.6  +1.53 -1.95
BaF2       (0 0 1)     (1 -1 0)                      1:4       76.0  +0.47 -2.96
TiO2       (1 1 0)     (0 0 1)                       2:5       95.6  +2.26 -2.95
MgF2       (1 1 0)     (0 1 -1)                      2:6      118.1  -0.78 -2.66
LiNbO3     (0 0 0 1)   (0 1 0)                       2:5      113.3  +2.98 -1.72
substrates that match: 6 of 29
```

```
S214: P1, a b c 6.676 12.730 18.346, angles 98.4 90.1 97.4, from DFT
substrate  face        film plane  cells, film:substrate  area (Å²)  film's strains (%)
GaP        (1 1 0)     (0 0 1)                       1:4       83.7  +2.01 -2.67
Si         (1 1 0)     (0 0 1)                       1:4       83.5  +1.92 -2.75
MgF2       (1 1 0)     (0 1 0)                       1:6      118.1  -0.90 -2.66
substrates that match: 3 of 29
```

```
S220: C2, a b c 6.666 18.383 6.754, angles 90.0 113.3 90.0, from DFT
substrate  face        film plane  cells, film:substrate  area (Å²)  film's strains (%)
MgF2       (1 1 0)     (0 0 1)                       2:6      118.1  -1.10 -2.51
substrates that match: 1 of 29
```

Those substrates' conventional cells, in Å, as relaxed in r²SCAN+rVV10:
```
GaP      F-43m     5.439 5.439 5.439
Si       Fd-3m     5.434 5.434 5.434
CaF2     Fm-3m     5.413 5.413 5.413
TiO2     P4_2/mnm  4.583 4.583 2.951
MgO      Fm-3m     4.187 4.187 4.187
InP      F-43m     5.887 5.887 5.887
Pt       Fm-3m     3.929 3.929 3.929
MgF2     P4_2/mnm  4.595 4.595 3.030
Au       Fm-3m     4.103 4.103 4.103
NdGaO3   Pnma      5.504 7.711 5.429
LaAlO3   R-3c      5.351 5.351 13.075
Cu       Fm-3m     3.561 3.561 3.561
KCl      Fm-3m     6.230 6.230 6.230
BaF2     Fm-3m     6.166 6.166 6.166
LiNbO3   R3c       5.115 5.115 13.844
```
